# Thermal expansion and heat capacity: Sn5PbCO4, polymorph S52

The nominal charges in Sn5PbCO4 are Sn +2, Pb +2, C -4 and O -2.

The phonons here are calculated in the learned interatomic potential that was used for the structure search.

A harmonic crystal doesn't expand. A real one does because its frequencies change with strain, so that straining it can lower the phonons' free energy at the cost of some elastic energy. Two routes are taken. The first expands to first order about the static structure, which gives every direction. The second finds the least of the free energy over several volumes, which also gives the bulk modulus against temperature, but it keeps the static shape of the cell at each volume. Neither includes the change of frequency that the phonons' own amplitudes bring.

## Polymorph S52

The structure (P1, 44 atoms) was taken from DFT and relaxed again in the learned potential, since phonons need a structure at rest in the forces that are used. Its volume went from 21.188 to 20.846 Å³ per atom, a change of −1.6%, and the furthest that an atom moved within the cell was 0.256 Å. The conventional cell is then a = 7.410, b = 8.976 and c = 14.168 Å, with α = 77.0°, β = 87.4° and γ = 88.6°.

The force constants come from moving each of the 44 atoms of the primitive cell by ±0.02 Å along three axes, in a supercell of 2024 atoms whose shortest repeat is 36.0 Å. On a mesh of 10×8×6 wave vectors, which avoids Γ, the frequencies reach 46.55 THz and average 9.21 THz. The lowest is 0.12 THz, so none is imaginary.

The mesh's modes are spread as follows, per atom of the crystal. Each mode is divided among the elements by their shares of its kinetic energy.

| Frequency (THz) | All | C | O | Sn | Pb |
| --- | --- | --- | --- | --- | --- |
| 0.00 to 1.55 | 0.5349 | 0.0036 | 0.0233 | 0.3338 | 0.1742 |
| 1.55 to 3.10 | 0.7011 | 0.0072 | 0.0658 | 0.5484 | 0.0796 |
| 3.10 to 4.66 | 0.4912 | 0.0120 | 0.1161 | 0.3445 | 0.0186 |
| 4.66 to 6.21 | 0.1972 | 0.0124 | 0.1197 | 0.0649 | 0.0002 |
| 6.21 to 7.76 | 0.1495 | 0.0070 | 0.1060 | 0.0365 | 0.0001 |
| 7.76 to 9.31 | 0.1647 | 0.0095 | 0.1361 | 0.0190 | 0.0000 |
| 9.31 to 10.86 | 0.0568 | 0.0021 | 0.0477 | 0.0070 | 0.0000 |
| 12.42 to 13.97 | 0.0227 | 0.0001 | 0.0220 | 0.0006 | 0.0000 |
| 13.97 to 15.52 | 0.0455 | 0.0002 | 0.0418 | 0.0034 | 0.0000 |
| 15.52 to 17.07 | 0.0455 | 0.0003 | 0.0428 | 0.0024 | 0.0000 |
| 17.07 to 18.62 | 0.0227 | 0.0001 | 0.0217 | 0.0009 | 0.0000 |
| 18.62 to 20.18 | 0.0318 | 0.0020 | 0.0292 | 0.0006 | 0.0000 |
| 20.18 to 21.73 | 0.1045 | 0.0059 | 0.0976 | 0.0010 | 0.0000 |
| 21.73 to 23.28 | 0.0682 | 0.0055 | 0.0625 | 0.0002 | 0.0000 |
| 23.28 to 24.83 | 0.0227 | 0.0174 | 0.0054 | 0.0000 | 0.0000 |
| 24.83 to 26.38 | 0.0682 | 0.0529 | 0.0153 | 0.0000 | 0.0000 |
| 31.04 to 32.59 | 0.0682 | 0.0012 | 0.0669 | 0.0000 | 0.0000 |
| 32.59 to 34.14 | 0.0227 | 0.0002 | 0.0225 | 0.0000 | 0.0000 |
| 38.80 to 40.35 | 0.0057 | 0.0043 | 0.0014 | 0.0000 | 0.0000 |
| 40.35 to 41.90 | 0.0622 | 0.0459 | 0.0163 | 0.0001 | 0.0000 |
| 41.90 to 43.46 | 0.0457 | 0.0337 | 0.0120 | 0.0000 | 0.0000 |
| 43.46 to 45.01 | 0.0152 | 0.0113 | 0.0040 | 0.0000 | 0.0000 |
| 45.01 to 46.56 | 0.0529 | 0.0381 | 0.0148 | 0.0000 | 0.0000 |

### Heat capacity and entropy

With x = hν/kT, a mode adds k·x²eˣ/(eˣ − 1)² to the heat capacity, k[x/(eˣ − 1) − ln(1 − e⁻ˣ)] to the entropy, and hν/2 + kT ln(1 − e⁻ˣ) to the free energy. These are averaged over the mesh, and given per atom. The mean square frequency is 220.38 THz², which corresponds to a Debye temperature of (h/k)·√(5⟨ν²⟩/3) = 920 K.

| T (K) | Free energy (meV) | Energy (meV) | Entropy (k) | Cv (k) | Cv (J/(g K)) |
| --- | --- | --- | --- | --- | --- |
| 0 | 57.13 | 57.13 | 0.0000 | 0.0000 | 0.0000 |
| 30 | 56.73 | 57.90 | 0.4523 | 0.7300 | 0.0761 |
| 40 | 56.23 | 58.64 | 0.6984 | 0.9843 | 0.1027 |
| 50 | 55.52 | 59.58 | 0.9410 | 1.1905 | 0.1242 |
| 75 | 52.88 | 62.56 | 1.4981 | 1.5518 | 0.1619 |
| 100 | 49.12 | 66.17 | 1.9779 | 1.7788 | 0.1856 |
| 125 | 44.41 | 70.18 | 2.3924 | 1.9333 | 0.2017 |
| 150 | 38.85 | 74.47 | 2.7554 | 2.0473 | 0.2136 |
| 200 | 25.61 | 83.67 | 3.3685 | 2.2125 | 0.2308 |
| 250 | 9.98 | 93.47 | 3.8758 | 2.3338 | 0.2435 |
| 300 | −7.68 | 103.74 | 4.3101 | 2.4300 | 0.2535 |
| 350 | −27.09 | 114.39 | 4.6908 | 2.5087 | 0.2617 |
| 400 | −48.04 | 125.34 | 5.0302 | 2.5742 | 0.2685 |
| 450 | −70.39 | 136.56 | 5.3367 | 2.6291 | 0.2743 |
| 500 | −93.99 | 147.99 | 5.6161 | 2.6752 | 0.2791 |
| 600 | −144.57 | 171.37 | 6.1106 | 2.7473 | 0.2866 |
| 700 | −199.12 | 195.28 | 6.5382 | 2.7995 | 0.2920 |
| 800 | −257.11 | 219.58 | 6.9147 | 2.8380 | 0.2961 |
| 900 | −318.17 | 244.16 | 7.2507 | 2.8670 | 0.2991 |
| 1000 | −381.98 | 268.97 | 7.5540 | 2.8891 | 0.3014 |

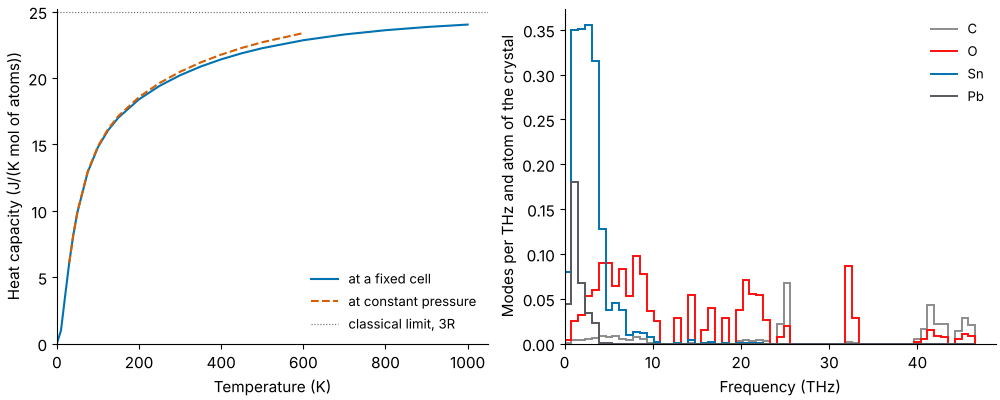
The lattice's heat capacity in S52 (left), and the density of the phonons from which it comes, divided among the elements by their shares of each mode's kinetic energy (right). The curve at constant pressure ends before the strain from warming passes 1.7% in the mean or 3% in one direction.

### Stiffness

The cell was strained by ±0.6% in each of the six Voigt directions, with shears as engineering strains, and its atoms were relaxed each time. x, y and z are the Cartesian axes in which the conventional cell's unit vectors are a = (1.000, 0.004, −0.003), b = (0.021, 1.000, 0.000), c = (0.048, 0.224, 0.974). Stresses are in GPa, and positive in tension.

| Strain | xx | yy | zz | yz | xz | xy | Energy (meV/atom) | Largest shift (Å) |
| --- | --- | --- | --- | --- | --- | --- | --- | --- |
| +xx | 0.258 | 0.180 | 0.057 | −0.005 | 0.003 | −0.009 | 0.104 | 0.031 |
| −xx | −0.269 | −0.194 | −0.056 | 0.007 | −0.002 | 0.015 | 0.106 | 0.033 |
| +yy | 0.182 | 0.351 | 0.073 | 0.001 | −0.003 | 0.019 | 0.139 | 0.038 |
| −yy | −0.194 | −0.364 | −0.074 | 0.001 | 0.002 | −0.018 | 0.144 | 0.032 |
| +zz | 0.056 | 0.071 | 0.178 | 0.000 | −0.009 | 0.001 | 0.073 | 0.027 |
| −zz | −0.055 | −0.075 | −0.180 | 0.006 | 0.006 | 0.002 | 0.069 | 0.024 |
| +yz | −0.005 | −0.001 | −0.002 | 0.064 | −0.003 | −0.006 | 0.027 | 0.021 |
| −yz | 0.008 | −0.001 | 0.004 | −0.059 | 0.001 | 0.010 | 0.023 | 0.024 |
| +xz | 0.002 | −0.004 | −0.008 | −0.001 | 0.045 | −0.002 | 0.020 | 0.019 |
| −xz | 0.000 | 0.000 | 0.010 | 0.003 | −0.047 | 0.005 | 0.018 | 0.019 |
| +xy | −0.013 | 0.016 | 0.001 | −0.005 | −0.003 | 0.102 | 0.042 | 0.013 |
| −xy | 0.011 | −0.019 | 0.000 | 0.007 | 0.002 | −0.102 | 0.040 | 0.018 |

Each column of the stiffness is the difference between two such stresses over 0.012. So C₁₁ = (0.258 − (−0.269))/0.012 = 44.0 GPa. Making the matrix symmetric and giving it the relaxed structure's symmetry changes no entry by more than 0.2 GPa.

| C (GPa) | xx | yy | zz | yz | xz | xy |
| --- | --- | --- | --- | --- | --- | --- |
| xx | 44.0 | 31.3 | 9.3 | −1.1 | 0.4 | −2.0 |
| yy | 31.3 | 59.5 | 12.2 | 0.0 | −0.4 | 3.0 |
| zz | 9.3 | 12.2 | 29.8 | −0.5 | −1.4 | 0.0 |
| yz | −1.1 | 0.0 | −0.5 | 10.2 | −0.3 | −1.2 |
| xz | 0.4 | −0.4 | −1.4 | −0.3 | 7.7 | −0.5 |
| xy | −2.0 | 3.0 | 0.0 | −1.2 | −0.5 | 17.0 |

Its least eigenvalue is 7.5 GPa, so it resists every strain. Its inverse is the compliance S, and one over the sum of S's upper left nine entries is the static bulk modulus under even pressure, 21.9 GPa.

### Grüneisen parameters

The force constants were calculated again in each of the twelve strained cells. A mode with eigenvector e and angular frequency ω then has γᵢ = −⟨e|∂D/∂εᵢ|e⟩/(2ω²) = −∂ln ω/∂εᵢ, where D is the dynamical matrix, and its volume parameter is the mean of γ along x, y and z. The optical modes at Γ are these. Modes within 0.005 THz share their mean. No separate long-range electric term is added to the phonons, so the splitting of longitudinal from transverse optical modes is missing at Γ and rough near it.

| Mode | THz | Mostly | γ xx | γ yy | γ zz | γ volume |
| --- | --- | --- | --- | --- | --- | --- |
| 4 | 0.44 | Sn 63% | 7.46 | −6.73 | 4.56 | 1.76 |
| 5 | 0.54 | Pb 49% | 5.88 | 5.36 | 0.66 | 3.97 |
| 6 | 0.58 | Sn 70% | 0.07 | 5.73 | 5.92 | 3.91 |
| 7 | 0.72 | Sn 62% | −0.77 | −0.42 | 1.64 | 0.15 |
| 8 | 0.80 | Sn 73% | −4.76 | −4.43 | 1.54 | −2.55 |
| 9 | 0.89 | Pb 58% | −0.12 | 0.29 | −0.39 | −0.07 |
| 10 | 0.95 | Sn 51% | 0.85 | 0.14 | −0.16 | 0.28 |
| 11 | 0.99 | Pb 54% | −0.76 | −0.42 | 1.80 | 0.21 |
| 12 | 1.05 | Pb 53% | −0.53 | −0.03 | 1.06 | 0.17 |
| 13 | 1.08 | Sn 61% | 0.83 | 1.59 | 1.04 | 1.15 |
| 14 | 1.13 | Sn 69% | −0.20 | −1.51 | −0.03 | −0.58 |
| 15 | 1.19 | Sn 77% | −0.96 | −0.22 | 0.42 | −0.25 |
| 16 | 1.22 | Sn 59% | 0.73 | 0.93 | 1.11 | 0.92 |
| 17 | 1.25 | Sn 63% | 0.44 | 1.73 | 0.83 | 1.00 |
| 18 | 1.28 | Sn 57% | 0.86 | 1.92 | 0.02 | 0.93 |
| 19 | 1.34 | Sn 74% | −0.51 | 1.27 | 0.77 | 0.51 |
| 20 | 1.36 | Sn 78% | 0.50 | 0.08 | 0.52 | 0.36 |
| 21 | 1.43 | Sn 51% | 0.75 | 0.34 | 1.34 | 0.81 |
| 22 | 1.48 | Sn 81% | 0.90 | 1.70 | −0.32 | 0.76 |
| 23 | 1.51 | Sn 73% | 0.98 | 2.06 | 1.16 | 1.40 |
| 24 | 1.53 | Sn 84% | 2.28 | 2.85 | 0.91 | 2.01 |
| 25 | 1.59 | Sn 60% | 1.63 | 2.48 | 0.73 | 1.61 |
| 26 | 1.61 | Sn 62% | 1.06 | 2.40 | 0.89 | 1.45 |
| 27 | 1.67 | Sn 90% | 4.32 | 6.09 | 0.55 | 3.65 |
| 28 | 1.73 | Sn 76% | 1.13 | 1.78 | 1.57 | 1.50 |
| 29 | 1.75 | Sn 82% | 1.64 | 1.92 | 0.85 | 1.47 |
| 30 | 1.78 | Sn 60% | 0.49 | 0.69 | 0.45 | 0.54 |
| 31 | 1.82 | Sn 85% | 0.83 | 1.52 | 0.60 | 0.98 |
| 32 | 1.85 | Sn 80% | 0.44 | 0.33 | 1.62 | 0.79 |
| 33 | 1.88 | Sn 72% | −0.21 | 0.78 | 0.75 | 0.44 |
| 34 | 1.94 | Sn 82% | −0.17 | 0.23 | 0.57 | 0.21 |
| 35 | 1.96 | Sn 84% | 0.23 | 1.01 | 0.20 | 0.48 |
| 36 | 2.08 | Sn 83% | 0.06 | 0.16 | 0.11 | 0.11 |
| 37 | 2.15 | Sn 85% | 0.67 | 0.23 | 0.52 | 0.48 |
| 38 | 2.28 | Sn 81% | −0.69 | 0.05 | 1.41 | 0.26 |
| 39 | 2.34 | Sn 79% | 0.08 | 1.54 | 0.53 | 0.71 |
| 40 | 2.35 | Sn 68% | 0.11 | 0.81 | 1.14 | 0.68 |
| 41 | 2.40 | Sn 77% | 1.47 | 2.27 | 0.66 | 1.47 |
| 42 | 2.48 | Sn 83% | 0.76 | 1.08 | 0.48 | 0.77 |
| 43 | 2.53 | Sn 78% | 0.55 | 0.65 | 0.58 | 0.59 |
| 44 | 2.54 | Sn 74% | 0.55 | 0.65 | 0.58 | 0.59 |
| 45 | 2.61 | Sn 84% | 2.49 | 2.41 | 0.66 | 1.85 |
| 46 | 2.65 | Sn 83% | −0.20 | 0.62 | 0.73 | 0.38 |
| 47 | 2.68 | Sn 83% | −0.13 | 0.03 | 0.44 | 0.11 |
| 48 | 2.78 | Sn 72% | 0.68 | 0.70 | 0.65 | 0.68 |
| 49 | 2.80 | Sn 59% | 0.58 | −0.25 | 0.22 | 0.18 |
| 50 | 2.86 | Sn 79% | −0.99 | −0.56 | 0.37 | −0.39 |
| 51 | 2.98 | Sn 77% | 0.41 | 0.58 | −0.03 | 0.32 |
| 52 | 3.01 | Sn 84% | 0.18 | 0.02 | 0.13 | 0.11 |
| 53 | 3.05 | Sn 79% | 0.57 | 0.85 | −0.07 | 0.45 |
| 54 | 3.11 | Sn 86% | 0.14 | 0.38 | 0.24 | 0.25 |
| 55 | 3.17 | Sn 87% | −0.11 | −0.31 | 0.18 | −0.08 |
| 56 | 3.18 | Sn 89% | −0.56 | −0.54 | 0.08 | −0.34 |
| 57 | 3.29 | Sn 85% | −0.39 | −0.48 | 0.33 | −0.18 |
| 58 | 3.30 | Sn 88% | −0.39 | −0.48 | 0.33 | −0.18 |
| 59 | 3.32 | Sn 68% | 0.27 | 0.17 | 0.29 | 0.24 |
| 60 | 3.35 | Sn 76% | 0.01 | −0.01 | 0.20 | 0.07 |
| 61 | 3.40 | Sn 88% | −0.48 | −0.26 | 0.72 | −0.01 |
| 62 | 3.47 | Sn 93% | 1.42 | 0.81 | 0.68 | 0.97 |
| 63 | 3.55 | Sn 83% | 0.50 | 0.44 | 0.67 | 0.54 |
| 64 | 3.59 | Sn 65% | 0.79 | 1.05 | 0.37 | 0.73 |
| 65 | 3.64 | Sn 53% | 0.49 | 0.84 | 0.86 | 0.73 |
| 66 | 3.71 | O 51% | 0.83 | 1.30 | 0.61 | 0.91 |
| 67 | 3.81 | O 58% | 0.90 | 0.91 | 0.87 | 0.89 |
| 68 | 3.83 | Sn 95% | −0.67 | −0.56 | 0.29 | −0.31 |
| 69 | 3.91 | Sn 92% | 0.47 | 0.60 | 0.50 | 0.52 |
| 70 | 3.97 | O 54% | 0.91 | 0.55 | 0.14 | 0.53 |
| 71 | 4.07 | O 63% | 1.25 | 1.53 | 1.17 | 1.32 |
| 72 | 4.11 | Sn 90% | 0.15 | 0.25 | 0.87 | 0.42 |
| 73 | 4.15 | Sn 57% | 0.46 | 0.61 | 0.21 | 0.43 |
| 74 | 4.23 | Sn 64% | 0.82 | 0.74 | 0.87 | 0.81 |
| 75 | 4.29 | Sn 80% | 0.61 | 0.94 | 0.88 | 0.81 |
| 76 | 4.50 | O 58% | 1.18 | 0.61 | 0.12 | 0.64 |
| 77 | 4.74 | O 66% | 0.27 | 0.71 | 0.29 | 0.42 |
| 78 | 4.92 | O 49% | 0.19 | 0.02 | −0.18 | 0.01 |
| 79 | 5.03 | O 72% | 1.11 | 0.60 | 0.58 | 0.76 |
| 80 | 5.11 | O 76% | 0.41 | −0.04 | 0.12 | 0.16 |
| 81 | 5.26 | O 61% | 0.76 | 0.64 | −0.14 | 0.42 |
| 82 | 5.69 | Sn 62% | −0.16 | 0.30 | −0.21 | −0.02 |
| 83 | 5.72 | O 67% | 0.38 | 1.42 | 0.14 | 0.65 |
| 84 | 5.93 | O 57% | 0.33 | 0.52 | 0.08 | 0.31 |
| 85 | 6.17 | O 50% | 0.28 | 0.10 | −0.14 | 0.08 |
| 86 | 6.30 | Sn 66% | 0.08 | −0.10 | −0.34 | −0.12 |
| 87 | 6.56 | O 77% | 0.16 | 0.12 | −0.14 | 0.05 |
| 88 | 6.76 | O 77% | 0.66 | 0.47 | −0.37 | 0.25 |
| 89 | 6.92 | O 85% | 0.72 | 0.49 | 0.41 | 0.54 |
| 90 | 7.08 | O 80% | 0.69 | 1.19 | 0.43 | 0.77 |
| 91 | 7.56 | O 86% | 0.59 | 0.29 | −0.02 | 0.29 |
| 92 | 7.73 | O 83% | 0.16 | −0.02 | −0.24 | −0.03 |
| 93 | 8.07 | O 85% | 0.39 | 0.36 | 0.49 | 0.41 |
| 94 | 8.22 | O 83% | 0.41 | 0.86 | −0.04 | 0.41 |
| 95 | 8.36 | O 85% | 0.52 | 0.59 | 0.30 | 0.47 |
| 96 | 8.55 | O 74% | −0.36 | 0.23 | −0.66 | −0.26 |
| 97 | 8.92 | O 80% | 0.13 | 0.00 | −0.07 | 0.02 |
| 98 | 9.19 | O 84% | 0.43 | 0.72 | −0.04 | 0.37 |
| 99 | 9.43 | O 84% | 0.32 | 0.34 | 0.04 | 0.23 |
| 100 | 9.50 | O 79% | 1.13 | 0.45 | 0.01 | 0.53 |
| 101 | 10.34 | O 88% | 0.03 | 1.45 | 0.29 | 0.59 |
| 102 | 12.49 | O 97% | 0.37 | 0.38 | 0.03 | 0.26 |
| 103 | 14.01 | O 91% | 0.16 | 0.06 | −0.31 | −0.03 |
| 104 | 14.59 | O 93% | 0.42 | −0.12 | 0.02 | 0.10 |
| 105 | 16.06 | O 94% | 0.28 | 0.20 | 0.02 | 0.17 |
| 106 | 16.89 | O 95% | 0.55 | 0.36 | 0.04 | 0.32 |
| 107 | 18.37 | O 96% | 0.01 | 0.26 | 0.08 | 0.12 |
| 108 | 19.85 | O 93% | −0.05 | 0.23 | −0.62 | −0.14 |
| 109 | 20.02 | O 91% | 0.02 | 0.24 | 0.00 | 0.09 |
| 110 | 20.40 | O 93% | 0.01 | −0.02 | 0.03 | 0.01 |
| 111 | 20.80 | O 93% | 0.09 | 0.04 | −0.03 | 0.03 |
| 112 | 21.34 | O 93% | −0.22 | 0.25 | −0.14 | −0.04 |
| 113 | 21.59 | O 95% | −0.08 | 0.45 | −0.05 | 0.11 |
| 114 | 21.92 | O 92% | 0.07 | 0.16 | 0.23 | 0.15 |
| 115 | 22.08 | O 93% | −0.08 | 0.34 | −0.03 | 0.08 |
| 116 | 22.66 | O 90% | 0.18 | 0.39 | −0.06 | 0.17 |
| 117 | 24.68 | C 76% | −0.08 | 0.01 | −0.04 | −0.04 |
| 118 | 25.08 | C 77% | 0.02 | −0.03 | −0.04 | −0.02 |
| 119 | 25.25 | C 77% | 0.02 | −0.03 | −0.09 | −0.03 |
| 120 | 25.40 | C 78% | −0.06 | 0.06 | −0.05 | −0.02 |
| 121 | 31.89 | O 96% | 0.06 | 0.47 | 0.18 | 0.23 |
| 122 | 32.50 | O 99% | 0.07 | 0.20 | 0.01 | 0.09 |
| 123 | 32.53 | O 100% | −0.07 | 0.17 | 0.03 | 0.04 |
| 124 | 33.10 | O 99% | 0.09 | 0.21 | −0.02 | 0.09 |
| 125 | 40.27 | C 75% | 0.01 | 0.72 | 0.18 | 0.30 |
| 126 | 41.31 | C 74% | 0.09 | 0.21 | 0.02 | 0.11 |
| 127 | 41.35 | C 73% | −0.03 | 0.23 | −0.02 | 0.06 |
| 128 | 42.65 | C 73% | 0.08 | 0.19 | −0.03 | 0.08 |
| 129 | 43.22 | C 75% | −0.07 | 0.32 | −0.01 | 0.08 |
| 130 | 45.01 | C 74% | 0.02 | 0.34 | 0.00 | 0.12 |
| 131 | 45.14 | C 73% | 0.07 | 0.16 | −0.09 | 0.04 |
| 132 | 46.50 | C 70% | −0.05 | −0.20 | −0.21 | −0.15 |

Over the whole mesh, with the branches numbered by frequency at each wave vector:

| Branch | Range (THz) | Mean γ | Its standard deviation | Heat capacity at 300 K (k) | Mostly |
| --- | --- | --- | --- | --- | --- |
| 1 | 0.12 to 0.62 | −1.90 | 2.82 | 1.000 | Sn 62% |
| 2 | 0.13 to 0.71 | −0.18 | 1.57 | 0.999 | Sn 59% |
| 3 | 0.29 to 0.76 | 0.46 | 1.20 | 0.999 | Sn 64% |
| 4 | 0.49 to 0.80 | 0.88 | 1.04 | 0.999 | Sn 62% |
| 5 | 0.53 to 0.83 | 1.05 | 0.84 | 0.999 | Sn 60% |
| 6 | 0.61 to 0.89 | 1.15 | 0.81 | 0.999 | Sn 59% |
| 7 | 0.71 to 0.93 | 1.22 | 1.05 | 0.998 | Sn 56% |
| 8 | 0.80 to 0.98 | 1.03 | 0.93 | 0.998 | Sn 57% |
| 9 | 0.84 to 1.02 | 1.26 | 0.79 | 0.998 | Sn 58% |
| 10 | 0.92 to 1.05 | 1.52 | 0.65 | 0.998 | Sn 53% |
| 11 | 0.99 to 1.09 | 1.21 | 0.68 | 0.998 | Sn 57% |
| 12 | 1.03 to 1.13 | 0.95 | 0.64 | 0.998 | Sn 57% |
| 13 | 1.07 to 1.16 | 0.95 | 0.52 | 0.997 | Sn 59% |
| 14 | 1.12 to 1.20 | 0.79 | 0.54 | 0.997 | Sn 64% |
| 15 | 1.13 to 1.24 | 0.83 | 0.44 | 0.997 | Sn 66% |
| 16 | 1.18 to 1.30 | 0.97 | 0.38 | 0.997 | Sn 68% |
| 17 | 1.23 to 1.33 | 1.01 | 0.47 | 0.997 | Sn 66% |
| 18 | 1.24 to 1.36 | 1.02 | 0.35 | 0.996 | Sn 65% |
| 19 | 1.30 to 1.40 | 1.09 | 0.41 | 0.996 | Sn 66% |
| 20 | 1.35 to 1.44 | 1.12 | 0.51 | 0.996 | Sn 66% |
| 21 | 1.39 to 1.48 | 0.91 | 0.37 | 0.996 | Sn 66% |
| 22 | 1.44 to 1.52 | 1.07 | 0.46 | 0.995 | Sn 68% |
| 23 | 1.48 to 1.57 | 1.25 | 0.43 | 0.995 | Sn 72% |
| 24 | 1.51 to 1.60 | 1.16 | 0.46 | 0.995 | Sn 73% |
| 25 | 1.55 to 1.63 | 1.27 | 0.58 | 0.995 | Sn 72% |
| 26 | 1.58 to 1.67 | 1.04 | 0.37 | 0.994 | Sn 70% |
| 27 | 1.63 to 1.72 | 1.34 | 0.65 | 0.994 | Sn 73% |
| 28 | 1.66 to 1.80 | 0.99 | 0.40 | 0.994 | Sn 72% |
| 29 | 1.70 to 1.86 | 1.12 | 0.41 | 0.993 | Sn 76% |
| 30 | 1.75 to 1.89 | 1.10 | 0.40 | 0.993 | Sn 76% |
| 31 | 1.79 to 1.94 | 1.10 | 0.39 | 0.993 | Sn 82% |
| 32 | 1.83 to 2.02 | 0.98 | 0.30 | 0.992 | Sn 81% |
| 33 | 1.87 to 2.06 | 0.87 | 0.40 | 0.992 | Sn 80% |
| 34 | 1.94 to 2.12 | 1.04 | 0.42 | 0.991 | Sn 79% |
| 35 | 1.96 to 2.17 | 1.11 | 0.34 | 0.991 | Sn 81% |
| 36 | 2.04 to 2.20 | 0.78 | 0.30 | 0.990 | Sn 80% |
| 37 | 2.11 to 2.25 | 0.91 | 0.44 | 0.990 | Sn 81% |
| 38 | 2.16 to 2.31 | 0.97 | 0.45 | 0.989 | Sn 81% |
| 39 | 2.26 to 2.35 | 0.98 | 0.29 | 0.989 | Sn 77% |
| 40 | 2.29 to 2.38 | 1.13 | 0.36 | 0.988 | Sn 78% |
| 41 | 2.33 to 2.45 | 1.15 | 0.36 | 0.988 | Sn 78% |
| 42 | 2.39 to 2.50 | 1.01 | 0.29 | 0.987 | Sn 82% |
| 43 | 2.46 to 2.54 | 0.81 | 0.27 | 0.987 | Sn 83% |
| 44 | 2.51 to 2.59 | 0.95 | 0.32 | 0.986 | Sn 79% |
| 45 | 2.53 to 2.62 | 1.06 | 0.42 | 0.986 | Sn 79% |
| 46 | 2.59 to 2.66 | 0.93 | 0.32 | 0.985 | Sn 77% |
| 47 | 2.63 to 2.75 | 0.42 | 0.41 | 0.985 | Sn 69% |
| 48 | 2.69 to 2.82 | 0.22 | 0.30 | 0.984 | Sn 76% |
| 49 | 2.76 to 2.86 | 0.01 | 0.46 | 0.983 | Sn 78% |
| 50 | 2.83 to 2.92 | −0.19 | 0.31 | 0.983 | Sn 80% |
| 51 | 2.89 to 2.98 | 0.03 | 0.32 | 0.982 | Sn 79% |
| 52 | 2.93 to 3.03 | 0.07 | 0.30 | 0.981 | Sn 80% |
| 53 | 2.97 to 3.07 | −0.12 | 0.34 | 0.981 | Sn 84% |
| 54 | 2.99 to 3.12 | −0.01 | 0.27 | 0.980 | Sn 85% |
| 55 | 3.04 to 3.17 | 0.03 | 0.38 | 0.980 | Sn 82% |
| 56 | 3.08 to 3.21 | −0.13 | 0.19 | 0.979 | Sn 88% |
| 57 | 3.13 to 3.28 | −0.05 | 0.32 | 0.978 | Sn 85% |
| 58 | 3.19 to 3.32 | 0.19 | 0.31 | 0.978 | Sn 79% |
| 59 | 3.27 to 3.34 | −0.08 | 0.21 | 0.977 | Sn 80% |
| 60 | 3.35 to 3.40 | 0.04 | 0.14 | 0.976 | Sn 87% |
| 61 | 3.37 to 3.45 | 0.22 | 0.18 | 0.976 | Sn 82% |
| 62 | 3.39 to 3.49 | 0.42 | 0.23 | 0.975 | Sn 83% |
| 63 | 3.43 to 3.57 | 0.47 | 0.24 | 0.974 | Sn 76% |
| 64 | 3.47 to 3.62 | 0.42 | 0.17 | 0.974 | Sn 74% |
| 65 | 3.57 to 3.65 | 0.31 | 0.14 | 0.973 | Sn 82% |
| 66 | 3.72 to 3.81 | 0.76 | 0.12 | 0.970 | O 52% |
| 67 | 3.79 to 3.84 | 0.10 | 0.32 | 0.969 | Sn 81% |
| 68 | 3.82 to 3.87 | 0.31 | 0.29 | 0.969 | Sn 71% |
| 69 | 3.86 to 3.91 | 0.53 | 0.12 | 0.968 | Sn 71% |
| 70 | 3.91 to 3.99 | 0.66 | 0.17 | 0.967 | O 53% |
| 71 | 4.01 to 4.08 | 0.66 | 0.25 | 0.966 | O 52% |
| 72 | 4.07 to 4.12 | 0.39 | 0.05 | 0.965 | Sn 92% |
| 73 | 4.15 to 4.26 | 0.62 | 0.24 | 0.963 | Sn 70% |
| 74 | 4.23 to 4.34 | 0.73 | 0.11 | 0.962 | Sn 63% |
| 75 | 4.29 to 4.52 | 0.67 | 0.13 | 0.959 | O 54% |
| 76 | 4.50 to 4.65 | 0.55 | 0.09 | 0.956 | O 61% |
| 77 | 4.66 to 4.84 | 0.52 | 0.07 | 0.953 | O 67% |
| 78 | 4.79 to 4.96 | 0.46 | 0.14 | 0.951 | O 66% |
| 79 | 4.94 to 5.12 | 0.38 | 0.11 | 0.948 | O 65% |
| 80 | 5.12 to 5.37 | 0.53 | 0.14 | 0.942 | O 71% |
| 81 | 5.25 to 5.53 | 0.35 | 0.12 | 0.940 | O 57% |
| 82 | 5.58 to 5.70 | 0.35 | 0.09 | 0.935 | O 56% |
| 83 | 5.72 to 5.83 | 0.33 | 0.09 | 0.932 | O 53% |
| 84 | 5.86 to 5.99 | 0.23 | 0.09 | 0.929 | O 55% |
| 85 | 6.14 to 6.28 | 0.20 | 0.09 | 0.922 | O 51% |
| 86 | 6.22 to 6.37 | 0.09 | 0.12 | 0.920 | Sn 64% |
| 87 | 6.53 to 6.64 | 0.14 | 0.11 | 0.912 | O 80% |
| 88 | 6.67 to 6.84 | 0.34 | 0.21 | 0.908 | O 77% |
| 89 | 6.86 to 6.97 | 0.50 | 0.12 | 0.904 | O 79% |
| 90 | 7.01 to 7.31 | 0.34 | 0.16 | 0.897 | O 78% |
| 91 | 7.36 to 7.66 | 0.16 | 0.15 | 0.888 | O 82% |
| 92 | 7.72 to 7.89 | 0.16 | 0.16 | 0.880 | O 85% |
| 93 | 7.96 to 8.13 | 0.42 | 0.05 | 0.873 | O 82% |
| 94 | 8.10 to 8.29 | 0.44 | 0.06 | 0.868 | O 85% |
| 95 | 8.33 to 8.49 | 0.30 | 0.20 | 0.862 | O 84% |
| 96 | 8.50 to 8.63 | −0.29 | 0.13 | 0.857 | O 77% |
| 97 | 8.89 to 9.02 | 0.12 | 0.08 | 0.845 | O 82% |
| 98 | 9.07 to 9.21 | 0.31 | 0.08 | 0.839 | O 83% |
| 99 | 9.17 to 9.47 | 0.26 | 0.03 | 0.834 | O 85% |
| 100 | 9.38 to 9.53 | 0.53 | 0.03 | 0.830 | O 81% |
| 101 | 10.33 to 10.49 | 0.58 | 0.01 | 0.798 | O 87% |
| 102 | 12.47 to 12.54 | 0.26 | 0.01 | 0.724 | O 97% |
| 103 | 14.01 to 14.11 | −0.04 | 0.01 | 0.667 | O 91% |
| 104 | 14.46 to 14.70 | 0.11 | 0.01 | 0.648 | O 93% |
| 105 | 16.07 to 16.42 | 0.17 | 0.01 | 0.586 | O 93% |
| 106 | 16.89 to 16.98 | 0.30 | 0.01 | 0.560 | O 95% |
| 107 | 18.30 to 18.58 | 0.11 | 0.01 | 0.508 | O 96% |
| 108 | 19.86 to 20.02 | 0.04 | 0.09 | 0.454 | O 92% |
| 109 | 20.01 to 20.43 | −0.03 | 0.08 | 0.446 | O 92% |
| 110 | 20.40 to 20.70 | −0.04 | 0.07 | 0.438 | O 93% |
| 111 | 20.75 to 20.79 | 0.02 | 0.01 | 0.428 | O 93% |
| 112 | 21.33 to 21.35 | −0.04 | 0.00 | 0.410 | O 93% |
| 113 | 21.57 to 21.62 | 0.12 | 0.01 | 0.402 | O 95% |
| 114 | 21.92 to 21.97 | 0.14 | 0.01 | 0.391 | O 91% |
| 115 | 22.08 to 22.11 | 0.07 | 0.00 | 0.387 | O 93% |
| 116 | 22.66 to 22.68 | 0.17 | 0.00 | 0.369 | O 90% |
| 117 | 24.68 to 24.79 | −0.03 | 0.00 | 0.311 | C 76% |
| 118 | 25.02 to 25.08 | −0.02 | 0.00 | 0.303 | C 77% |
| 119 | 25.25 to 25.27 | −0.03 | 0.00 | 0.297 | C 77% |
| 120 | 25.40 to 25.41 | −0.02 | 0.00 | 0.294 | C 78% |
| 121 | 31.88 to 31.90 | 0.24 | 0.00 | 0.160 | O 96% |
| 122 | 32.50 to 32.50 | 0.09 | 0.00 | 0.151 | O 99% |
| 123 | 32.52 to 32.53 | 0.04 | 0.00 | 0.150 | O 99% |
| 124 | 33.10 to 33.10 | 0.10 | 0.00 | 0.142 | O 99% |
| 125 | 40.27 to 40.56 | 0.32 | 0.01 | 0.065 | C 75% |
| 126 | 41.26 to 41.55 | 0.07 | 0.03 | 0.059 | C 73% |
| 127 | 41.36 to 41.92 | 0.07 | 0.02 | 0.057 | C 73% |
| 128 | 42.10 to 42.65 | 0.09 | 0.01 | 0.052 | C 73% |
| 129 | 43.23 to 43.41 | 0.07 | 0.00 | 0.047 | C 75% |
| 130 | 44.93 to 45.06 | 0.11 | 0.01 | 0.039 | C 74% |
| 131 | 45.08 to 45.23 | 0.05 | 0.01 | 0.038 | C 73% |
| 132 | 46.47 to 46.55 | −0.15 | 0.00 | 0.033 | C 70% |

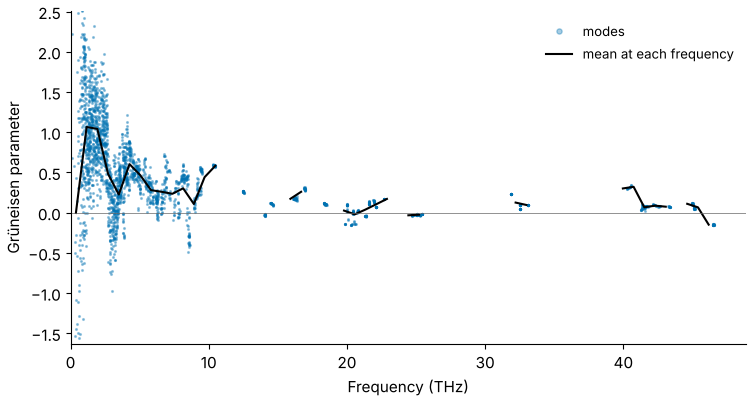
The volume Grüneisen parameters of 2,500 modes of S52 picked at random from the mesh, of which 29 lie outside the plot. A positive one softens as the crystal swells. Modes with a negative one hold 13.9% of the heat capacity at 300 K.

### Expansion to first order

Warming at a fixed cell builds up a thermal pressure, positive in compression, whose slope with temperature is Σ c·γᵢ/V over the modes, where c is a mode's heat capacity. Letting the cell yield turns that into α = S·Σ c·γ/V. At 300 K, Cv = 2.4300 k per atom and V = 20.846 Å³ per atom, so Cv/V = 1.6094 MPa/K.

| Direction | γ, weighted by heat capacity | Thermal pressure's slope (MPa/K) | α (10⁻⁶/K) |
| --- | --- | --- | --- |
| xx | 0.584 | 0.939 | 10.32 |
| yy | 0.651 | 1.047 | 8.62 |
| zz | 0.420 | 0.676 | 17.81 |
| yz | −0.263 | −0.423 | −36.93 |
| xz | 0.257 | 0.414 | 55.51 |
| xy | 0.062 | 0.099 | 4.65 |

The first three add up to a volume coefficient of 36.7×10⁻⁶/K, and the shears are engineering strains. The tensor's principal values are −21.0, 11.3, 46.5×10⁻⁶/K. Zero-point motion alone swells the static cell by 0.23% in volume. The heat capacity at constant pressure adds T·V·α·C·α, which is 0.0316 k per atom at 300 K.

| T (K) | γ = αBV/Cv | α along a (10⁻⁶/K) | along b | along c | α volume | Volume over the static one (%) | Cp (J/(K mol of atoms)) |
| --- | --- | --- | --- | --- | --- | --- | --- |
| 30 | 0.795 | 6.04 | 1.45 | 6.54 | 17.59 | 0.251 | 6.077 |
| 40 | 0.744 | 6.80 | 2.92 | 8.29 | 22.18 | 0.271 | 8.199 |
| 50 | 0.705 | 7.29 | 3.97 | 9.54 | 25.42 | 0.295 | 9.923 |
| 75 | 0.642 | 8.15 | 5.57 | 11.16 | 30.19 | 0.365 | 12.950 |
| 100 | 0.605 | 8.77 | 6.48 | 11.77 | 32.64 | 0.444 | 14.863 |
| 125 | 0.581 | 9.21 | 7.05 | 12.01 | 34.05 | 0.528 | 16.172 |
| 150 | 0.563 | 9.52 | 7.46 | 12.10 | 34.94 | 0.614 | 17.144 |
| 200 | 0.536 | 9.90 | 8.01 | 12.10 | 35.94 | 0.791 | 18.565 |
| 250 | 0.515 | 10.08 | 8.40 | 12.03 | 36.45 | 0.972 | 19.621 |
| 300 | 0.499 | 10.16 | 8.72 | 11.95 | 36.75 | 1.155 | 20.467 |
| 350 | 0.486 | 10.17 | 8.98 | 11.88 | 36.94 | 1.340 | 21.168 |
| 400 | 0.475 | 10.16 | 9.20 | 11.81 | 37.07 | 1.525 | 21.758 |
| 450 | 0.466 | 10.13 | 9.38 | 11.75 | 37.16 | 1.710 | 22.261 |
| 500 | 0.459 | 10.10 | 9.54 | 11.70 | 37.23 | 1.896 | 22.690 |
| 600 | 0.448 | 10.03 | 9.80 | 11.62 | 37.33 | 2.269 | 23.381 |

Under 30 K the mesh is too coarse for the few modes that count. By 700 K the strain from warming has passed 1.7% in the mean or 3% in one direction, and a theory of first order gives no value.

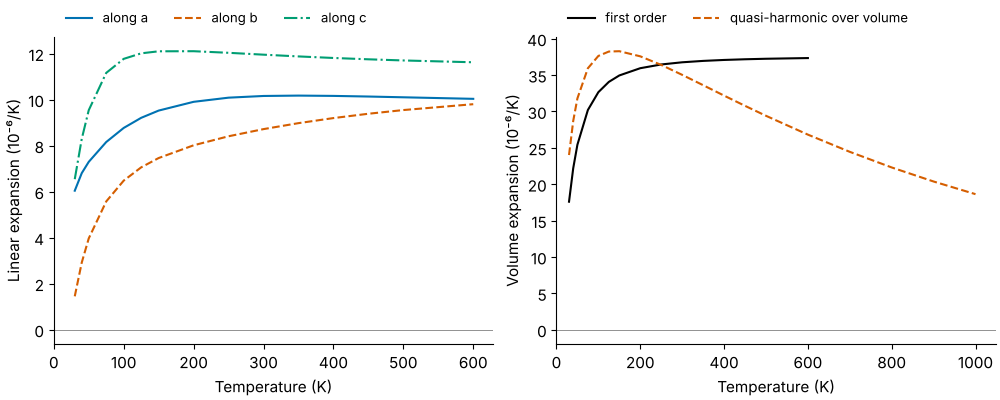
The coefficients of thermal expansion of S52, along the conventional cell's axes to first order (left) and of its volume (right). The first-order curves end before the strain from warming passes 1.7% in the mean or 3% in one direction. The quasi-harmonic curve ends where its least free energy leaves the volumes in the fit, or at 1,000 K.

### The quasi-harmonic approximation over volume

At each of these volumes the cell's shape and the atoms were relaxed in the static potential, and the phonons were calculated again. Energies are in meV per atom, the static one being measured from the static minimum.

| Change (%) | Volume (Å³/atom) | Static energy | Static pressure (GPa) | Lowest mode (THz) | Mean (THz) | Phonons' free energy at 0 K | 300 K | 600 K | 900 K | In the fit |
| --- | --- | --- | --- | --- | --- | --- | --- | --- | --- | --- |
| −3.5 | 20.117 | 1.97 | 0.928 | 0.13 | 9.268 | 57.49 | −5.88 | −141.05 | −312.91 | yes |
| −2.0 | 20.429 | 0.60 | 0.489 | 0.13 | 9.240 | 57.32 | −6.63 | −142.51 | −315.09 | yes |
| −1.0 | 20.638 | 0.14 | 0.226 | 0.12 | 9.223 | 57.22 | −7.17 | −143.58 | −316.68 | yes |
| 0.0 | 20.846 | 0.00 | 0.000 | 0.12 | 9.210 | 57.13 | −7.68 | −144.57 | −318.16 | yes |
| 1.0 | 21.055 | 0.14 | −0.214 | 0.11 | 9.200 | 57.07 | −7.96 | −145.13 | −319.01 | yes |
| 2.0 | 21.263 | 0.55 | −0.404 | 0.11 | 9.190 | 57.01 | −8.37 | −145.93 | −320.20 | yes |
| 3.5 | 21.576 | 1.57 | −0.642 | 0.10 | 9.182 | 56.96 | −8.87 | −146.94 | −321.71 | yes |
| 5.0 | 21.889 | 3.01 | −0.810 | 0.09 | 9.189 | 57.00 | −8.87 | −146.94 | −321.72 | yes |
| 7.0 | 22.306 | 5.15 | −0.890 | 0.08 | 9.237 | 57.30 | −7.71 | −144.71 | −318.40 | no |
| 9.5 | 22.827 | 8.37 | −1.078 | 0.03 | 9.246 | 57.36 | −7.75 | −144.83 | −318.58 | no |

Modes that are imaginary or under 0.1 THz are left out of the sums, and take their entropy with them. So the fit uses the longest run of volumes round the static one in which a real lowest mode keeps a third of its frequency, the share that is left out changes by under 0.05%, the cell relaxed, and the results lie on smooth curves.

The static energy is fitted by a third-order Birch–Murnaghan curve, which gives the calculated pressures within 0.03 GPa, and the phonons' free energy by a parabola, which misses it at 300 K by at most 0.149 meV per atom. Their sum F is least at the equilibrium volume. There B = V·∂²F/∂V², α = (∂s/∂V)/B with s the entropy, and Cp = Cv + T·V·B·α².

| T (K) | Volume (Å³/atom) | B (GPa) | α volume (10⁻⁶/K) | The same to first order | Cp (J/(K mol of atoms)) |
| --- | --- | --- | --- | --- | --- |
| 0 | 20.8923 | 22.9 | 0.0 | 0.0 | 0.000 |
| 50 | 20.9109 | 22.8 | 31.8 | 25.4 | 9.927 |
| 75 | 20.9291 | 22.9 | 35.9 | 30.2 | 12.942 |
| 100 | 20.9482 | 22.9 | 37.6 | 32.6 | 14.842 |
| 125 | 20.9681 | 23.0 | 38.2 | 34.1 | 16.137 |
| 150 | 20.9885 | 23.2 | 38.3 | 34.9 | 17.095 |
| 200 | 21.0283 | 23.4 | 37.6 | 35.9 | 18.486 |
| 250 | 21.0673 | 23.7 | 36.4 | 36.4 | 19.510 |
| 300 | 21.1050 | 24.1 | 35.0 | 36.7 | 20.321 |
| 350 | 21.1409 | 24.4 | 33.6 | 36.9 | 20.986 |
| 400 | 21.1758 | 24.8 | 32.2 | 37.1 | 21.538 |
| 450 | 21.2091 | 25.3 | 30.8 | 37.2 | 21.999 |
| 500 | 21.2410 | 25.7 | 29.4 | 37.2 | 22.388 |
| 600 | 21.3008 | 26.6 | 26.8 | 37.3 | 22.991 |
| 700 | 21.3553 | 27.7 | 24.4 | none | 23.427 |
| 800 | 21.4053 | 28.7 | 22.3 | none | 23.745 |
| 900 | 21.4509 | 29.9 | 20.4 | none | 23.982 |
| 1000 | 21.4930 | 31.0 | 18.6 | none | 24.161 |

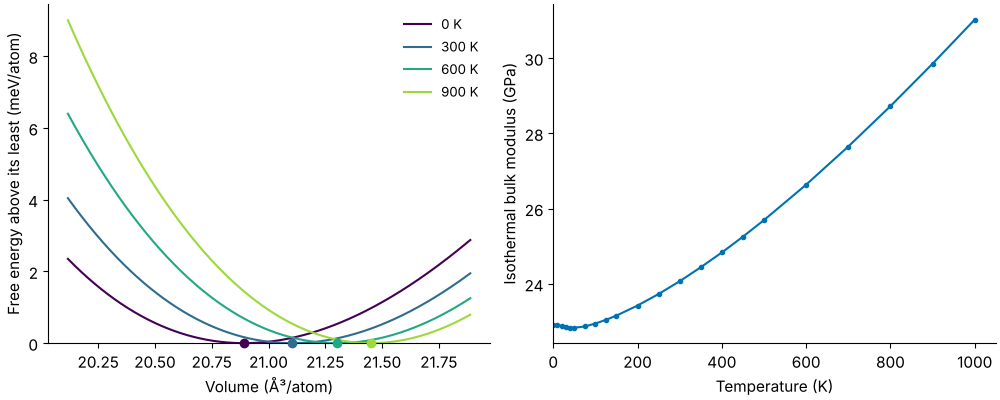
The fitted quasi-harmonic free energy of S52 against volume, each curve measured from its own lowest value, with a dot on each minimum that lies inside the range (left). The bulk modulus is the curvature at the minimum (right).

### Error bars

The first-order calculation was repeated with a supercell of 836 atoms, a mesh of 6×6×4 and strains of ±1.0%. Its lowest mode is 0.10i THz. At 300 K the two runs give the following.

| Run | α along a (10⁻⁶/K) | along b | along c | α volume | γ = αBV/Cv | Static B (GPa) | Cp (J/(K mol of atoms)) | Entropy (J/(K mol of atoms)) |
| --- | --- | --- | --- | --- | --- | --- | --- | --- |
| Main | 10.16 | 8.72 | 11.95 | 36.75 | 0.50 | 21.85 | 20.47 | 35.84 |
| Repeated | 15.56 | 2.52 | 22.39 | 46.87 | 0.64 | 22.05 | 20.45 | 35.83 |

The fit over volume was repeated without an outer volume.

| Fit | B (GPa) | α volume (10⁻⁶/K) |
| --- | --- | --- |
| All volumes | 24.07 | 35.02 |
| Without the smallest | 25.14 | 34.44 |
| Without the largest | 22.36 | 41.63 |

The potential was tested against r²SCAN+rVV10 in a cell of 44 atoms of S52, at rest and with every atom moved at random by about 0.06 Å along each axis, one way and then the opposite way. The part of the forces that changes sign is harmonic, and the part that keeps its sign is anharmonic.

| Part | DFT's rms force (eV/Å) | The potential's over DFT's, by least squares | Rms miss |
| --- | --- | --- | --- |
| Harmonic | 1.4657 | 1.01 | 3% |
| Anharmonic | 0.4226 | 1.00 | 2% |

Scaling each set of constants to match DFT gives a further row. The expansion goes as the cubic constants over the square of the harmonic ones, γ as their plain ratio, B as the harmonic ones, and the entropy as −1.5R times their logarithm.

| Value | Source | Arithmetic | Change |
| --- | --- | --- | --- |
| Volume expansion, first order (10⁻⁶/K) | supercell, mesh and strain | 46.87 − 36.75 | 10.12 |
| Volume expansion, first order (10⁻⁶/K) | the two theories | 35.02 − 36.75 | −1.73 |
| Volume expansion, first order (10⁻⁶/K) | the potential against DFT | 36.75 × (1.01²/1.00 − 1) | 0.74 |
| Volume expansion, quasi-harmonic over volume (10⁻⁶/K) | the two theories | 36.75 − 35.02 | 1.73 |
| Volume expansion, quasi-harmonic over volume (10⁻⁶/K) | the fit's range | 41.63 − 35.02 | 6.61 |
| Volume expansion, quasi-harmonic over volume (10⁻⁶/K) | the potential against DFT | 35.02 × (1.01²/1.00 − 1) | 0.70 |
| Grüneisen parameter, αBV/Cv | supercell, mesh and strain | 0.64 − 0.50 | 0.14 |
| Grüneisen parameter, αBV/Cv | the two theories | −1.73 × 0.0136, which is BV/Cv in 10⁶ K | −0.02 |
| Grüneisen parameter, αBV/Cv | the potential against DFT | 0.50 × (1.01/1.00 − 1) | 0.01 |
| Cp (J/(K mol of atoms)) | supercell, mesh and strain | 20.45 − 20.47 | −0.02 |
| Cp (J/(K mol of atoms)) | the expansion's bar | 2 × 10.29/78.83 × 0.26, which is Cp − Cv; 78.83 is the sum of the principal expansions without their signs | 0.07 |
| Vibrational entropy (J/(K mol of atoms)) | supercell, mesh and strain | 35.83 − 35.84 | −0.01 |
| Vibrational entropy (J/(K mol of atoms)) | the potential against DFT | 1.5R × ln 1.01 | 0.12 |
| Static bulk modulus (GPa) | supercell, mesh and strain | 22.05 − 21.85 | 0.20 |
| Static bulk modulus (GPa) | the potential against DFT | 21.85 × (1/1.01 − 1) | −0.22 |
| Bulk modulus, quasi-harmonic over volume (GPa) | the fit's range | 22.36 − 24.07 | −1.71 |
| Bulk modulus, quasi-harmonic over volume (GPa) | the potential against DFT | 24.07 × (1/1.01 − 1) | −0.24 |

A value's bar is the root of the sum of the squares of its changes, and at least one in the last place that is printed.

## The polymorph's values

| At 300 K | Value | Error bar | The bar covers |
| --- | --- | --- | --- |
| Volume expansion, first order (10⁻⁶/K) | 36.7 | ±10.3 | supercell, mesh and strain; the two theories; the potential against DFT |
| Volume expansion, quasi-harmonic over volume (10⁻⁶/K) | 35.0 | ±6.9 | the two theories; the fit's range; the potential against DFT |
| Grüneisen parameter, αBV/Cv | 0.50 | ±0.14 | supercell, mesh and strain; the two theories; the potential against DFT |
| Cp (J/(K mol of atoms)) | 20.47 | ±0.07 | supercell, mesh and strain; the expansion's bar |
| Vibrational entropy (J/(K mol of atoms)) | 35.84 | ±0.12 | supercell, mesh and strain; the potential against DFT |
| Static bulk modulus (GPa) | 21.9 | ±0.3 | supercell, mesh and strain; the potential against DFT |
| Bulk modulus, quasi-harmonic over volume (GPa) | 24.1 | ±1.7 | the fit's range; the potential against DFT |
| Cp (J/(g K)) | 0.257 | ±0.001 | supercell, mesh and strain; the expansion's bar |
| Debye temperature of the hot limit, from the mean square frequency (K) | 920 | not calculated | nothing |

The linear expansion of S52 at 300 K, to first order and in 10⁻⁶/K, is:

| Run | Along a | Along b | Along c | Least principal value | Middle | Greatest |
| --- | --- | --- | --- | --- | --- | --- |
| Main | 10.2 | 8.7 | 12.0 | −21.0 | 11.3 | 46.5 |
| Repeated with other settings | 15.6 | 2.5 | 22.4 | −8.7 | 11.9 | 43.7 |

As a test, six supercells were drawn from the harmonic phonons' own distribution of displacements, with zero-point motion. This is the rms force that the harmonic constants miss in them, as a share of the whole, at the first of 100, 300 and 600 K where it passes 40%. The test's supercell is smaller than the phonons', and has harmonic constants of its own. A large share need not shift an element's mean frequency much.

| T (K) | All atoms of S52 | C | O | Sn | Pb |
| --- | --- | --- | --- | --- | --- |
| 300 | 32% | 25% | 35% | 39% | 42% |
| 600 | 51% | 33% | 56% | 57% | 59% |

No bar covers anharmonicity beyond the quasi-harmonic level or the functional's error. The test against DFT enters only as overall ratios of the forces in a fixed cell, and strains nothing, so the potential's error can be far over these bars, most of all in the bulk modulus. In S52 51% of the rms force at 600 K isn't harmonic, so its values at that temperature and above are rough. For Pb in S52 42% of the rms force isn't harmonic at 300 K, so that element's motion is rough from there. No separate long-range electric term is added to the phonons, so the splitting of longitudinal from transverse optical modes is missing at Γ and rough near it. Values above room temperature assume that the phase survives. The electrons' heat capacity is left out.


The route over volume fits a parabola to the phonons' free energy and entropy. On the same volumes, other polynomials give:
| T (K) | Fit | Volume expansion (10⁻⁶/K) | Bulk modulus (GPa) |
| --- | --- | --- | --- |
| 600 | Parabola, as above | 26.8 | 26.6 |
| 600 | Cubic | 23.9 | 31.4 |
| 600 | Quartic | 25.3 | 31.7 |
So these quasi-harmonic values hang on the fit's order, which no bar covers. The higher orders also follow the noise more, so they
  don't replace the parabola's.

The quasi-harmonic bulk modulus rises on warming here, which is suspect. The scan over volume keeps the shape of least static
  energy at each volume, and not that of least free energy. In another structure, where that was tested by freeing all six
  strains, it had left the expansion above 300 K too low. So the quasi-harmonic values are rough, most of all when hot.